# Photoelasticity: Ca3Sc2Cr2S3F18, polymorph F1

The nominal charges in Ca3Sc2Cr2S3F18 are Ca +2, Sc +3, Cr +6, S -2 and F -1.

The state of this polymorph that was run is F1-1.

The modes are from r²SCAN+rVV10 with a Hubbard U of 3.11 eV on Cr, and the response to a field from HSE06, in our DFT code. The log of the vibrations tells of the spins and the U.

A strain changes the refractive indices. The photoelastic tensor p is the slope of the inverse of ε∞ against the strain.

The relaxed cell was strained in each of the six ways, in both senses, with the atoms held at their fractional places. The stress in GPa, positive in tension, and the forces in eV/Å are from r²SCAN+rVV10 with a Hubbard U of 3.11 eV on Cr on a mesh of 4×3×3 k-points. ε∞ is from HSE06 on a mesh of 3×2×2. Shears are engineering strains, and tensors are listed as xx, yy, zz, yz, xz and xy. Our DFT code returned:

```
strain xx +1%
stress 1.8520 0.5928 0.5642 -0.0755 0.0565 0.0069
ε∞ 2.826487 2.344336 2.431238 -0.008343 0.011091 -0.006698
F1 0.01737 0.02415 0.02273
F2 -0.00826 -0.02642 0.01503
F3 0.00277 -0.01135 -0.00052
F4 0.00785 0.00127 -0.00386
F5 -0.02983 0.03518 -0.01027
F6 0.06614 0.01752 -0.03420
F7 0.06761 -0.03603 0.01968
F8 -0.05471 -0.07649 0.01758
F9 -0.14435 0.01403 -0.05914
F10 0.00352 0.01533 -0.00200
F11 0.01247 0.01045 -0.02872
F12 -0.03986 -0.02816 -0.02479
F13 -0.00032 -0.00694 -0.00589
F14 0.16177 0.01026 0.02661
F15 -0.01391 -0.00921 -0.04073
F16 0.04928 -0.05544 0.04485
F17 -0.00016 -0.01976 0.02120
F18 0.00015 -0.00082 -0.00125
F19 0.06775 0.01062 0.01503
F20 0.14525 -0.00133 0.03160
F21 -0.14969 -0.00691 -0.04324
F22 -0.16402 -0.03495 -0.03625
F23 0.02483 -0.00559 0.03003
F24 0.06606 -0.03867 0.02498
F25 0.03092 0.05260 0.04586
F26 -0.11214 -0.03859 0.02309
F27 0.15313 0.07254 -0.03646
F28 -0.04565 -0.01113 0.04783
F29 0.02473 0.04469 0.03216
F30 -0.14800 0.06357 -0.06302
F31 -0.02441 0.00096 0.00845
F32 0.00273 0.00835 0.00200
F33 -0.01442 -0.00511 -0.03570
F34 0.01590 0.00112 -0.01255
F35 -0.06378 -0.01312 0.04787
F36 0.00629 -0.01396 -0.00296
S1 -0.07912 0.09957 0.06218
S2 -0.08954 0.11372 -0.01706
S3 0.19464 -0.04561 0.02385
S4 0.20057 -0.03221 -0.03398
S5 -0.11985 -0.07735 -0.02585
S6 -0.11648 -0.07364 -0.01251
Ca1 0.05380 -0.05105 0.05290
Ca2 0.00985 -0.00703 0.00834
Ca3 -0.00276 -0.00481 -0.02024
Ca4 0.01702 0.01544 0.01220
Ca5 -0.00267 -0.02303 0.02171
Ca6 -0.00900 0.00077 -0.02331
Sc1 0.02986 0.00902 0.06035
Sc2 -0.01397 -0.03858 -0.05821
Sc3 -0.05212 0.09554 -0.10399
Sc4 0.01688 0.02339 0.01221
Cr1 0.04154 0.03304 -0.00918
Cr2 0.00505 0.04010 -0.01391
Cr3 0.00094 -0.00109 -0.01822
Cr4 0.00260 -0.01886 0.04762

strain xx -1%
stress -2.0010 -0.6351 -0.5947 0.0848 -0.0683 -0.0059
ε∞ 2.822226 2.357020 2.445238 -0.009847 0.011872 -0.006199
F1 -0.01762 -0.02258 -0.02112
F2 0.00390 0.02715 -0.01509
F3 -0.00252 0.01071 0.00320
F4 -0.00745 -0.00080 0.00379
F5 0.03099 -0.03561 0.01051
F6 -0.06960 -0.01647 0.03856
F7 -0.07196 0.03857 -0.02111
F8 0.06197 0.08232 -0.01933
F9 0.15534 -0.01391 0.06792
F10 -0.00547 -0.01745 0.00356
F11 -0.01349 -0.01427 0.02942
F12 0.04794 0.03179 0.02996
F13 -0.00157 0.00735 0.00543
F14 -0.18387 -0.01369 -0.03051
F15 0.02017 0.00955 0.04024
F16 -0.04494 0.05840 -0.04760
F17 -0.00689 0.02152 -0.01946
F18 0.00416 0.00164 0.00011
F19 -0.07956 -0.00811 -0.01715
F20 -0.16587 -0.00100 -0.03428
F21 0.17299 0.00768 0.04547
F22 0.18886 0.03783 0.04041
F23 -0.02629 0.00330 -0.02872
F24 -0.06875 0.04185 -0.02519
F25 -0.03509 -0.05923 -0.04866
F26 0.11888 0.04310 -0.02485
F27 -0.17614 -0.07675 0.03680
F28 0.04474 0.01006 -0.04924
F29 -0.02852 -0.04766 -0.03670
F30 0.17236 -0.06633 0.06929
F31 0.02253 -0.00204 -0.00935
F32 -0.00369 -0.00753 -0.00165
F33 0.01365 0.00456 0.03519
F34 -0.01274 -0.00135 0.01499
F35 0.06557 0.01267 -0.05246
F36 -0.00703 0.01466 0.00170
S1 0.08551 -0.11021 -0.06345
S2 0.09677 -0.12266 0.01180
S3 -0.21153 0.05839 -0.02750
S4 -0.21538 0.04198 0.03772
S5 0.12884 0.08063 0.02627
S6 0.12536 0.07233 0.01467
Ca1 -0.06000 0.05861 -0.05868
Ca2 -0.00769 0.00585 -0.00921
Ca3 0.00405 0.00248 0.01877
Ca4 -0.01434 -0.01589 -0.01344
Ca5 -0.00138 0.02463 -0.01996
Ca6 0.00498 -0.00627 0.02645
Sc1 -0.03041 -0.00558 -0.06320
Sc2 0.01220 0.04287 0.06314
Sc3 0.05597 -0.10241 0.10955
Sc4 -0.00987 -0.02800 -0.01571
Cr1 -0.03964 -0.03387 0.01000
Cr2 -0.00572 -0.04442 0.01363
Cr3 -0.00436 0.00093 0.01536
Cr4 -0.00820 0.02066 -0.05028

strain yy +1%
stress 0.5956 1.6801 0.6047 0.0426 0.0099 0.0138
ε∞ 2.813560 2.345975 2.429955 -0.009216 0.010929 -0.006667
F1 0.03398 0.12737 0.03378
F2 -0.02838 -0.12059 0.06157
F3 0.02769 -0.23995 -0.02904
F4 0.00329 0.12693 -0.00210
F5 -0.02637 0.00970 -0.00011
F6 0.01675 0.04305 0.01430
F7 0.03801 0.02009 0.02554
F8 -0.01025 -0.04956 0.02174
F9 -0.01684 -0.00767 0.00225
F10 0.01720 0.19453 0.03867
F11 0.00849 -0.03551 -0.05303
F12 -0.00137 -0.01843 0.00999
F13 0.00453 0.07112 0.07942
F14 0.00801 -0.00561 -0.00463
F15 -0.00285 -0.04609 0.00357
F16 0.04631 -0.05884 0.03750
F17 -0.00543 -0.03180 0.00962
F18 0.00813 -0.03361 -0.06920
F19 0.00296 0.00873 -0.00382
F20 -0.00534 0.00272 0.00048
F21 -0.00749 -0.03275 -0.03475
F22 0.00174 -0.04112 -0.00997
F23 -0.03086 -0.06896 0.01551
F24 0.03086 0.09781 0.05920
F25 0.03621 0.04097 0.00416
F26 -0.04870 0.00670 0.00786
F27 -0.02827 0.08044 -0.03110
F28 -0.01170 0.00234 0.04128
F29 -0.03111 0.04830 -0.02713
F30 0.03558 0.06218 -0.03483
F31 -0.02817 -0.20980 0.02182
F32 -0.01095 0.01634 -0.00669
F33 0.00537 -0.00742 -0.01697
F34 -0.00315 -0.03743 -0.03037
F35 -0.00389 -0.00213 0.01864
F36 0.01584 -0.14354 -0.04591
S1 0.00188 0.06166 0.03016
S2 0.01201 0.15211 -0.04314
S3 0.03168 -0.04749 0.02871
S4 0.03340 -0.00718 -0.05566
S5 -0.01927 -0.08346 0.03517
S6 -0.05781 -0.09902 0.00931
Ca1 -0.00971 0.08045 -0.05352
Ca2 0.00607 0.03734 0.00240
Ca3 0.01662 -0.01061 0.02933
Ca4 -0.02109 -0.07988 0.00679
Ca5 -0.03442 0.04451 0.00686
Ca6 -0.03099 -0.03637 -0.04639
Sc1 0.01004 0.15320 0.00255
Sc2 0.04026 -0.04616 0.02392
Sc3 -0.00529 -0.07668 -0.07754
Sc4 0.02946 0.05401 -0.02782
Cr1 0.00295 0.00184 0.01771
Cr2 0.00132 0.05818 -0.00685
Cr3 -0.01335 0.04146 0.04080
Cr4 -0.03339 0.03353 -0.03006

strain yy -1%
stress -0.6322 -1.8120 -0.6383 -0.0460 -0.0120 -0.0156
ε∞ 2.834249 2.355573 2.446521 -0.008936 0.012016 -0.006143
F1 -0.03840 -0.14110 -0.03897
F2 0.03284 0.12887 -0.06837
F3 -0.03284 0.26439 0.03778
F4 -0.00195 -0.14282 -0.00328
F5 0.02795 -0.00740 0.00049
F6 -0.01763 -0.04411 -0.01427
F7 -0.03743 -0.03304 -0.02660
F8 0.01247 0.04952 -0.02408
F9 0.01773 0.00681 -0.00014
F10 -0.02171 -0.22035 -0.04246
F11 -0.00986 0.03674 0.05828
F12 0.00236 0.01762 -0.00842
F13 -0.00682 -0.07089 -0.08173
F14 -0.00632 0.00670 0.00571
F15 0.00330 0.04717 -0.00568
F16 -0.04674 0.06100 -0.04014
F17 0.00223 0.03260 -0.00844
F18 -0.00413 0.04269 0.07634
F19 0.00050 -0.00665 0.00234
F20 0.00634 -0.00453 0.00057
F21 0.00664 0.03922 0.03507
F22 -0.00131 0.04244 0.01067
F23 0.03591 0.07191 -0.01537
F24 -0.03171 -0.11033 -0.06655
F25 -0.03791 -0.04228 -0.00373
F26 0.05120 -0.00864 -0.00681
F27 0.03253 -0.08274 0.03209
F28 0.00836 0.00111 -0.03821
F29 0.03289 -0.04901 0.02868
F30 -0.03808 -0.06368 0.03786
F31 0.03106 0.23804 -0.02254
F32 0.01125 -0.01375 0.00795
F33 -0.00715 0.00755 0.01781
F34 0.00370 0.04032 0.03270
F35 0.00264 0.00132 -0.01875
F36 -0.01700 0.16237 0.05266
S1 -0.00663 -0.05966 -0.02740
S2 -0.02143 -0.15577 0.04002
S3 -0.03484 0.05465 -0.03427
S4 -0.03205 0.01084 0.06107
S5 0.02407 0.08160 -0.03897
S6 0.06888 0.09974 -0.00879
Ca1 0.01199 -0.08641 0.05777
Ca2 -0.00779 -0.03863 -0.00474
Ca3 -0.01725 0.00451 -0.03274
Ca4 0.02412 0.08433 -0.01081
Ca5 0.03289 -0.05201 -0.00479
Ca6 0.03044 0.03149 0.04970
Sc1 -0.00726 -0.16271 -0.00103
Sc2 -0.04785 0.05322 -0.02376
Sc3 0.00800 0.08577 0.08260
Sc4 -0.03077 -0.05773 0.02488
Cr1 -0.00174 -0.00113 -0.01958
Cr2 -0.00147 -0.06717 0.00556
Cr3 0.01309 -0.04617 -0.04597
Cr4 0.03089 -0.03584 0.02871

strain zz +1%
stress 0.5628 0.5998 1.8382 -0.0101 -0.0530 -0.0239
ε∞ 2.812826 2.343345 2.434688 -0.009258 0.011837 -0.005949
F1 0.01125 0.03135 0.01281
F2 -0.00470 -0.07134 0.00387
F3 -0.01445 -0.00916 0.06270
F4 0.01290 -0.02613 -0.06843
F5 -0.05157 -0.00595 0.09867
F6 0.05727 0.04201 -0.01466
F7 0.00692 0.01048 0.03513
F8 -0.01736 -0.01061 0.01412
F9 -0.05590 -0.00338 0.00711
F10 -0.00044 -0.01184 0.01167
F11 -0.00771 -0.04843 -0.13065
F12 -0.02584 -0.00632 -0.08757
F13 0.02101 0.08138 0.16429
F14 0.00966 -0.00526 -0.00182
F15 0.01260 -0.01099 -0.12671
F16 0.03838 -0.03358 0.05018
F17 -0.03916 -0.06171 0.08803
F18 0.00663 0.02353 -0.05112
F19 0.02278 -0.02010 0.04148
F20 0.00437 -0.01170 0.02199
F21 -0.01454 -0.00585 -0.02868
F22 -0.01846 -0.01480 -0.02035
F23 0.01599 -0.02558 0.03471
F24 0.01326 -0.00244 0.03810
F25 -0.03293 0.01592 0.10414
F26 -0.03570 0.00392 0.02354
F27 -0.02102 0.03304 -0.03613
F28 -0.06132 0.02542 0.07651
F29 0.02645 0.01080 0.03645
F30 0.02297 0.03431 -0.04944
F31 -0.01571 -0.00449 0.02181
F32 -0.00230 0.08572 -0.04645
F33 -0.01424 -0.02948 -0.13974
F34 0.03966 0.02105 -0.17398
F35 -0.04700 -0.00563 0.10796
F36 0.00166 -0.02496 -0.02033
S1 0.01596 0.07757 0.11091
S2 -0.00070 0.08398 -0.04421
S3 -0.00421 -0.03792 0.26211
S4 -0.01054 0.05822 -0.24365
S5 -0.01649 -0.13035 0.13521
S6 0.01963 -0.05396 -0.25035
Ca1 0.02258 0.00159 -0.03201
Ca2 -0.00371 0.02402 -0.04730
Ca3 -0.01756 0.01865 -0.00099
Ca4 -0.00885 -0.01101 0.00489
Ca5 -0.02818 -0.00038 -0.05628
Ca6 0.04455 -0.00167 0.05636
Sc1 0.03468 0.05021 -0.03182
Sc2 0.03073 0.05762 -0.03788
Sc3 0.02654 -0.05550 0.04097
Sc4 0.03394 -0.03791 0.05615
Cr1 0.01362 0.01438 0.10473
Cr2 0.00570 -0.01476 -0.00035
Cr3 -0.00564 0.02759 -0.00016
Cr4 0.00474 -0.03956 -0.08554

strain zz -1%
stress -0.5962 -0.6434 -1.9814 0.0143 0.0618 0.0244
ε∞ 2.835323 2.358036 2.441937 -0.008947 0.011051 -0.006895
F1 -0.01432 -0.03290 -0.00989
F2 0.00701 0.07415 0.00064
F3 0.01634 0.00550 -0.06687
F4 -0.01367 0.03293 0.07536
F5 0.05717 0.01097 -0.11506
F6 -0.06332 -0.04469 0.01815
F7 -0.00711 -0.01243 -0.03659
F8 0.01622 0.01030 -0.00972
F9 0.05790 0.00677 -0.01029
F10 -0.00102 0.01104 -0.00922
F11 0.00879 0.05380 0.14021
F12 0.02784 0.00481 0.09483
F13 -0.02395 -0.08986 -0.17778
F14 -0.01025 0.00422 0.00316
F15 -0.01828 0.01072 0.13900
F16 -0.03858 0.03537 -0.05331
F17 0.04557 0.06813 -0.09294
F18 -0.00267 -0.02390 0.05239
F19 -0.02024 0.02495 -0.04818
F20 -0.00207 0.01232 -0.02229
F21 0.01647 0.00746 0.02718
F22 0.01896 0.01540 0.02389
F23 -0.02031 0.02064 -0.03651
F24 -0.01278 0.00297 -0.03847
F25 0.03761 -0.01650 -0.11089
F26 0.03541 -0.00593 -0.02641
F27 0.02317 -0.03318 0.03588
F28 0.06486 -0.02669 -0.07864
F29 -0.02793 -0.00976 -0.03894
F30 -0.02417 -0.03541 0.05182
F31 0.01348 0.00405 -0.02467
F32 0.00206 -0.09629 0.04913
F33 0.01723 0.03766 0.15327
F34 -0.04628 -0.02526 0.19579
F35 0.05268 0.00695 -0.11419
F36 -0.00293 0.02629 0.01896
S1 -0.02164 -0.08073 -0.10880
S2 -0.00491 -0.08419 0.03928
S3 0.00577 0.04624 -0.30146
S4 0.01590 -0.06535 0.27006
S5 0.01946 0.14163 -0.15595
S6 -0.01884 0.04921 0.28620
Ca1 -0.02359 0.00132 0.03564
Ca2 0.00307 -0.02510 0.04833
Ca3 0.01956 -0.02109 -0.00011
Ca4 0.01161 0.01064 -0.00667
Ca5 0.02683 -0.00401 0.06457
Ca6 -0.05043 -0.00333 -0.06159
Sc1 -0.03630 -0.05554 0.03733
Sc2 -0.03404 -0.06129 0.04066
Sc3 -0.02766 0.05991 -0.04952
Sc4 -0.03155 0.04521 -0.06585
Cr1 -0.01076 -0.01521 -0.11397
Cr2 -0.00659 0.01156 -0.00080
Cr3 0.00383 -0.02831 -0.00526
Cr4 -0.00841 0.04381 0.08907

strain yz +2%
stress -0.1743 0.0534 -0.0608 1.1263 -0.1076 0.0413
ε∞ 2.824509 2.350179 2.437791 -0.004254 0.011570 -0.006938
F1 0.01508 0.03833 0.04085
F2 0.05249 0.13125 -0.12722
F3 0.00032 -0.10184 -0.02335
F4 0.01500 0.03398 -0.05127
F5 0.05703 0.02064 -0.04874
F6 0.00737 0.03211 0.05011
F7 -0.06474 0.06778 -0.00714
F8 0.06058 0.06086 -0.02848
F9 0.01301 -0.01951 -0.02212
F10 0.00082 0.06630 -0.01488
F11 -0.02305 -0.10891 -0.09379
F12 -0.02979 0.00592 -0.01661
F13 0.00610 0.14550 0.16322
F14 0.00886 -0.01654 -0.00501
F15 0.01297 0.01583 -0.02150
F16 -0.08306 0.07678 -0.06704
F17 0.01912 0.04808 -0.10386
F18 0.00716 -0.12475 0.05871
F19 0.05904 -0.00477 -0.06034
F20 0.00390 0.01286 -0.01927
F21 0.02926 -0.05468 -0.00623
F22 -0.01241 -0.01358 -0.03446
F23 -0.05011 -0.00498 -0.01433
F24 -0.01665 0.09976 0.01786
F25 -0.02058 0.01369 0.01665
F26 0.02928 -0.00131 -0.00027
F27 0.06140 -0.07511 0.06851
F28 0.00255 0.04779 0.03715
F29 0.01385 -0.03594 0.01421
F30 -0.07672 -0.08211 0.07377
F31 -0.01368 0.02819 -0.02646
F32 0.00201 -0.03926 0.17450
F33 0.00327 -0.04000 -0.06592
F34 -0.04878 -0.04660 0.05563
F35 0.01196 0.01028 0.01842
F36 0.01090 -0.09276 -0.06381
S1 0.01005 0.05228 0.11433
S2 -0.01281 -0.09196 0.13617
S3 0.03850 0.03334 -0.10178
S4 0.01087 -0.07144 0.11004
S5 -0.09196 0.06687 -0.21694
S6 0.04767 0.03050 -0.05080
Ca1 -0.00009 -0.08305 0.01648
Ca2 0.06618 0.03679 0.03123
Ca3 -0.05157 0.04128 0.06064
Ca4 0.02482 0.01778 -0.03954
Ca5 -0.03523 0.01322 0.01454
Ca6 -0.02594 -0.12065 0.02815
Sc1 -0.02315 0.03377 0.10137
Sc2 -0.10420 0.00761 0.13175
Sc3 0.02340 -0.09650 -0.11646
Sc4 0.00879 -0.04044 -0.12105
Cr1 -0.02651 0.05027 0.06663
Cr2 0.00560 -0.03783 0.04261
Cr3 -0.00091 0.08332 0.01713
Cr4 0.07297 -0.01842 -0.09204

strain yz -2%
stress 0.1459 -0.1234 -0.0128 -1.1363 0.1097 -0.0440
ε∞ 2.823867 2.351502 2.439053 -0.013909 0.011555 -0.005835
F1 -0.02036 -0.04543 -0.04044
F2 -0.04532 -0.11652 0.11825
F3 0.00111 0.10858 0.01922
F4 -0.01615 -0.03843 0.06092
F5 -0.05101 -0.02203 0.04972
F6 -0.00802 -0.04100 -0.06048
F7 0.06126 -0.06623 0.00539
F8 -0.05811 -0.06176 0.02188
F9 -0.01292 0.02022 0.01672
F10 -0.00215 -0.06000 0.01321
F11 0.02302 0.12079 0.11235
F12 0.02848 -0.00828 0.01888
F13 -0.00830 -0.15356 -0.18270
F14 -0.00899 0.01378 0.00687
F15 -0.01668 -0.01136 0.01416
F16 0.07930 -0.07294 0.06339
F17 -0.02044 -0.04753 0.10035
F18 -0.00287 0.11324 -0.05516
F19 -0.05536 0.00762 0.05530
F20 -0.00300 -0.01362 0.01835
F21 -0.02692 0.05312 0.00933
F22 0.01097 0.01639 0.03351
F23 0.04956 0.00060 0.00878
F24 0.01783 -0.10663 -0.01895
F25 0.02186 -0.01536 -0.01677
F26 -0.02744 -0.00733 0.00546
F27 -0.05584 0.07040 -0.06767
F28 -0.00401 -0.04692 -0.03513
F29 -0.01260 0.03624 -0.01258
F30 0.07083 0.07755 -0.06864
F31 0.01116 -0.02614 0.02327
F32 -0.00329 0.03677 -0.17126
F33 -0.00207 0.04511 0.07638
F34 0.04452 0.05105 -0.05372
F35 -0.01103 -0.00616 -0.01454
F36 -0.01304 0.10399 0.06285
S1 -0.01919 -0.05567 -0.11552
S2 0.00493 0.08897 -0.13667
S3 -0.04035 -0.02395 0.09631
S4 -0.00692 0.06858 -0.09106
S5 0.10069 -0.05785 0.20408
S6 -0.04076 -0.03459 0.05010
Ca1 -0.00371 0.07343 -0.01413
Ca2 -0.06319 -0.04394 -0.03219
Ca3 0.05676 -0.05029 -0.06343
Ca4 -0.01909 -0.00744 0.04229
Ca5 0.03323 -0.00917 -0.01246
Ca6 0.02728 0.11943 -0.01022
Sc1 0.01782 -0.04141 -0.11270
Sc2 0.09399 -0.01290 -0.12326
Sc3 -0.01871 0.10917 0.10728
Sc4 -0.00401 0.04700 0.12566
Cr1 0.02947 -0.04895 -0.06765
Cr2 -0.00780 0.03736 -0.03556
Cr3 0.00075 -0.08551 -0.02181
Cr4 -0.07499 0.01949 0.09443

strain xz +2%
stress 0.0914 0.0059 -0.1422 -0.1076 1.0708 -0.1725
ε∞ 2.825744 2.350279 2.438923 -0.009795 0.022808 -0.005798
F1 0.01957 0.00137 0.01063
F2 0.01107 0.03355 0.00050
F3 -0.02151 0.00407 -0.02029
F4 0.00347 0.00528 0.01543
F5 0.00085 0.04055 -0.09004
F6 -0.10837 -0.01242 0.12450
F7 0.05705 -0.04714 0.03430
F8 0.06263 0.07854 -0.01365
F9 -0.12333 0.00676 -0.10280
F10 -0.00969 -0.01371 -0.00086
F11 -0.05235 -0.01155 -0.00193
F12 -0.03073 -0.02015 -0.04095
F13 0.01440 0.01700 0.04470
F14 0.06368 0.01604 0.02004
F15 -0.06315 0.00338 0.04197
F16 0.08245 -0.07384 0.05998
F17 0.05001 0.01613 -0.08753
F18 0.01305 -0.00405 0.01359
F19 0.03599 0.03350 0.02745
F20 0.06306 0.00506 0.02476
F21 -0.08522 0.03860 -0.02485
F22 -0.06697 -0.01013 -0.05410
F23 0.02648 -0.05412 0.03742
F24 0.05650 -0.03242 0.02148
F25 0.07878 -0.02864 -0.11017
F26 0.04545 0.01611 -0.06786
F27 -0.05734 0.06312 -0.02316
F28 0.09340 -0.00972 -0.11857
F29 0.05906 0.02897 0.05642
F30 -0.09882 -0.06555 0.03434
F31 0.00395 -0.00572 -0.02063
F32 -0.01512 0.00046 0.01878
F33 -0.03260 0.01259 -0.01669
F34 -0.04151 -0.03832 0.10286
F35 0.09661 0.02988 -0.08344
F36 -0.00831 0.00507 -0.00108
S1 0.15827 0.00889 -0.00437
S2 -0.06865 -0.00927 -0.01213
S3 0.06002 0.04576 -0.01888
S4 -0.07762 0.01353 -0.03769
S5 -0.05069 -0.10142 -0.00038
S6 -0.02686 0.04389 0.07335
Ca1 0.11780 0.02811 0.04531
Ca2 -0.00049 0.00446 0.00174
Ca3 -0.01164 -0.03824 -0.05401
Ca4 -0.00753 0.01034 0.01606
Ca5 0.03005 -0.01925 -0.02571
Ca6 -0.02281 0.01438 0.07035
Sc1 0.11133 -0.01604 0.04751
Sc2 -0.10692 -0.06320 0.05577
Sc3 -0.18814 0.03499 0.03848
Sc4 0.01226 -0.01553 0.03568
Cr1 0.02017 -0.00039 0.01782
Cr2 -0.05830 0.03627 -0.00900
Cr3 -0.02787 -0.01564 -0.02214
Cr4 0.01533 0.00979 -0.02837

strain xz -2%
stress -0.1574 -0.0381 0.0873 0.1096 -1.0670 0.1687
ε∞ 2.823480 2.351272 2.438064 -0.008423 0.000207 -0.007088
F1 -0.02243 -0.00354 -0.00875
F2 -0.01108 -0.03148 0.00008
F3 0.02284 -0.00758 0.01819
F4 -0.00329 -0.00282 -0.01412
F5 0.00173 -0.04156 0.09609
F6 0.09637 0.01288 -0.10538
F7 -0.05798 0.04741 -0.03633
F8 -0.06037 -0.06976 0.01646
F9 0.14391 -0.00672 0.11635
F10 0.00788 0.01131 0.00322
F11 0.05520 0.00844 0.00359
F12 0.03523 0.02235 0.04556
F13 -0.01781 -0.01492 -0.04366
F14 -0.06496 -0.01757 -0.01639
F15 0.06404 -0.00454 -0.03732
F16 -0.08729 0.08143 -0.06490
F17 -0.05402 -0.01351 0.08361
F18 -0.00868 0.00441 -0.01582
F19 -0.03285 -0.02947 -0.03253
F20 -0.05836 -0.00485 -0.02120
F21 0.08808 -0.03717 0.02549
F22 0.06616 0.01259 0.05503
F23 -0.03406 0.05013 -0.03982
F24 -0.05526 0.03492 -0.02336
F25 -0.06326 0.02738 0.09344
F26 -0.04568 -0.01461 0.06583
F27 0.06206 -0.06734 0.02659
F28 -0.08096 0.00939 0.10689
F29 -0.07066 -0.02957 -0.06502
F30 0.09303 0.05895 -0.02698
F31 -0.00741 0.00654 0.01818
F32 0.01462 -0.00020 -0.01818
F33 0.03665 -0.01261 0.01554
F34 0.04055 0.03705 -0.09292
F35 -0.08583 -0.02981 0.06831
F36 0.00540 -0.00753 -0.00181
S1 -0.16867 -0.02012 -0.00157
S2 0.06087 0.00589 0.00830
S3 -0.06347 -0.03683 0.01283
S4 0.08074 -0.00959 0.04319
S5 0.06537 0.11025 0.00353
S6 0.03295 -0.04599 -0.06694
Ca1 -0.11599 -0.02349 -0.04697
Ca2 -0.00152 0.00186 0.00424
Ca3 0.01731 0.03101 0.05268
Ca4 0.00222 -0.00755 -0.01902
Ca5 -0.03400 0.02256 0.02791
Ca6 0.02403 -0.02132 -0.06568
Sc1 -0.11591 0.01544 -0.04833
Sc2 0.10479 0.05893 -0.05362
Sc3 0.19075 -0.03942 -0.03611
Sc4 -0.02674 0.01751 -0.02918
Cr1 -0.02845 -0.00385 -0.02991
Cr2 0.05795 -0.03877 0.00764
Cr3 0.02799 0.01570 0.01847
Cr4 -0.02159 -0.01031 0.02456

strain xy +2%
stress -0.0227 -0.0057 -0.0611 0.0458 -0.1748 1.1058
ε∞ 2.823320 2.350099 2.438901 -0.009213 0.012223 0.004214
F1 0.00713 0.09215 0.03333
F2 -0.01706 -0.05199 0.04163
F3 -0.02466 0.06305 -0.01092
F4 0.01356 -0.00361 0.01017
F5 0.06987 -0.05765 0.06680
F6 0.02067 0.03349 -0.00557
F7 -0.11027 0.06907 -0.05015
F8 -0.14202 -0.04002 0.05216
F9 0.02589 -0.04911 0.00890
F10 0.04273 0.04329 -0.00080
F11 0.02075 0.00969 -0.02320
F12 -0.03463 -0.01297 -0.00598
F13 -0.00222 0.00489 0.01335
F14 0.01109 -0.00173 0.02182
F15 -0.01592 -0.00072 -0.00158
F16 -0.10448 0.09287 -0.08220
F17 -0.03847 -0.00859 0.01898
F18 -0.02653 0.04489 0.00043
F19 0.02000 0.01034 0.05025
F20 0.02586 0.01884 0.00829
F21 -0.02356 -0.01732 0.04424
F22 -0.07812 0.00702 -0.01763
F23 0.00124 -0.02686 -0.01656
F24 -0.05316 0.04883 -0.03255
F25 0.07933 0.03451 -0.00332
F26 -0.07233 -0.08918 0.01669
F27 0.13178 -0.07910 0.06195
F28 -0.01603 -0.00804 -0.00442
F29 0.07976 -0.03481 0.01881
F30 0.08995 0.06430 -0.06545
F31 -0.00158 -0.06174 -0.01293
F32 0.01612 -0.01868 -0.00542
F33 -0.00576 0.00025 -0.01134
F34 0.01821 0.00265 -0.05188
F35 -0.02316 -0.01817 0.03304
F36 -0.02940 0.02801 0.00256
S1 0.19168 0.01374 0.02895
S2 0.23931 0.02201 -0.02988
S3 -0.10386 0.07848 0.02608
S4 -0.07128 0.06948 0.02141
S5 -0.14945 -0.05222 -0.11606
S6 -0.14630 -0.12340 0.06169
Ca1 -0.13124 -0.00265 0.03778
Ca2 0.02189 0.03401 0.01694
Ca3 -0.04721 0.03437 -0.01286
Ca4 0.04937 -0.04398 0.02607
Ca5 -0.06631 -0.05459 -0.03462
Ca6 -0.01987 -0.06919 -0.00732
Sc1 0.00255 0.02354 -0.00349
Sc2 -0.05969 0.07835 -0.08201
Sc3 0.20707 -0.07666 -0.02558
Sc4 0.06900 0.03113 -0.06397
Cr1 0.09663 -0.00090 -0.02267
Cr2 0.10378 0.00796 0.01621
Cr3 -0.03826 -0.02657 0.01110
Cr4 -0.00209 -0.03077 0.05067

strain xy -2%
stress -0.0486 -0.0651 0.0355 -0.0396 0.1668 -1.1161
ε∞ 2.828276 2.351682 2.437839 -0.009054 0.010656 -0.017118
F1 -0.00723 -0.09472 -0.03446
F2 0.01905 0.05528 -0.04507
F3 0.02460 -0.06101 0.01619
F4 -0.01330 0.00409 -0.01133
F5 -0.06676 0.05187 -0.06363
F6 -0.01994 -0.03210 0.00774
F7 0.09965 -0.05910 0.04220
F8 0.15135 0.05146 -0.05674
F9 -0.02655 0.04840 -0.00671
F10 -0.04364 -0.04671 0.00314
F11 -0.02614 -0.01446 0.02594
F12 0.03275 0.01363 0.00652
F13 0.00124 -0.00658 -0.01480
F14 -0.00655 0.00459 -0.01958
F15 0.01732 0.00161 -0.00128
F16 0.09668 -0.08591 0.07307
F17 0.03269 0.00951 -0.01693
F18 0.03114 -0.04140 -0.00053
F19 -0.01690 -0.01423 -0.04829
F20 -0.02525 -0.01837 -0.00816
F21 0.02519 0.02669 -0.04347
F22 0.07622 -0.00321 0.01697
F23 0.00465 0.03205 0.01230
F24 0.04641 -0.03892 0.02749
F25 -0.09242 -0.04306 0.00460
F26 0.08466 0.09961 -0.02199
F27 -0.11820 0.06710 -0.05558
F28 0.00811 0.00494 0.00707
F29 -0.06860 0.02982 -0.01616
F30 -0.10011 -0.07537 0.07485
F31 0.00598 0.05535 0.01141
F32 -0.01776 0.02118 0.00283
F33 0.00222 -0.00029 0.01280
F34 -0.01533 0.00060 0.05226
F35 0.01870 0.01221 -0.03554
F36 0.03024 -0.03149 -0.00320
S1 -0.19061 -0.02664 -0.03484
S2 -0.24279 -0.04288 0.03136
S3 0.08832 -0.06607 -0.03038
S4 0.05847 -0.06135 -0.01792
S5 0.16326 0.05853 0.11908
S6 0.16492 0.13555 -0.06351
Ca1 0.13816 0.01203 -0.04002
Ca2 -0.03204 -0.03795 -0.01835
Ca3 0.05013 -0.02749 0.01505
Ca4 -0.04564 0.04631 -0.02322
Ca5 0.06521 0.05280 0.03408
Ca6 0.02583 0.07354 0.01050
Sc1 -0.00552 -0.04245 0.00358
Sc2 0.05482 -0.08297 0.08792
Sc3 -0.20482 0.06530 0.03137
Sc4 -0.06801 -0.01879 0.06792
Cr1 -0.09527 0.00106 0.02028
Cr2 -0.10418 -0.00945 -0.01682
Cr3 0.03754 0.02400 -0.01558
Cr4 -0.00186 0.02384 -0.05447
```

For the strain xx, ε∞ xx has the slope (2.826487 − 2.822226)/0.02 = 0.2131. The slope of the inverse is −ε∞⁻¹ (slope) ε∞⁻¹. Here and for the indices, ε∞ is the unstrained one of the permittivity's run, from a mesh of 4×2×2, whose xx, yy, zz, yz, xz and xy are 2.8303, 2.3506, 2.4382, -0.0091, 0.0117, -0.0064. With the light's pairs xx, yy, zz, yz, xz and xy as rows and the strains as columns, and averaged over the symmetry, p with the atoms held is:

```
-0.027   0.129   0.140  -0.002  -0.006   0.015
 0.115   0.087   0.133   0.006   0.005   0.007
 0.118   0.139   0.061   0.005  -0.003  -0.004
-0.012   0.003   0.003  -0.042   0.006   0.001
 0.005   0.007  -0.007   0.000  -0.082  -0.006
 0.004   0.004  -0.006   0.004  -0.005  -0.080
```

The strain's forces shift the atoms by the inverse of the force constants times those forces, and the Raman tensors turn the shifts into a further change of ε∞, 4π/V times their product. That adds:

```
 0.166   0.060   0.036   0.012   0.000  -0.006
 0.078   0.150   0.096   0.006  -0.004  -0.001
 0.125   0.078   0.152  -0.031   0.017   0.011
-0.008   0.000   0.005  -0.009   0.015   0.006
 0.002  -0.005   0.014  -0.003   0.033   0.002
-0.006   0.005   0.005   0.005  -0.001   0.025
```

So the whole tensor is:

```
 0.139   0.189   0.176   0.010  -0.006   0.009
 0.192   0.237   0.228   0.012   0.000   0.006
 0.242   0.217   0.213  -0.026   0.014   0.007
-0.020   0.003   0.009  -0.051   0.020   0.007
 0.007   0.002   0.007  -0.003  -0.049  -0.004
-0.002   0.010  -0.001   0.010  -0.006  -0.055
```

The strain zz was repeated from a mesh of 4×2×2, which returned these values of ε∞ for its two senses:

```
2.819403 2.343409 2.434812 -0.009219 0.012068 -0.005885
2.842043 2.358100 2.442071 -0.008907 0.011300 -0.006833
```

Its largest entry is p₃₁ = 0.242. The tests of the frequencies move the ions' part by up to 0.0003, and an error of 7% in every Raman tensor, half of the largest change that the finer mesh made in a tensor's square, by up to 0.0112. That repeat moves its column by up to 0.0009. In quadrature, and rounded up, that is ±0.012. The cutoff and the size of the strains weren't tested.

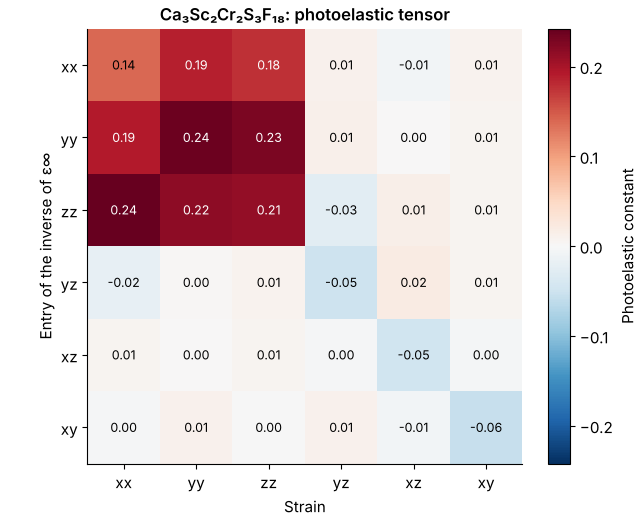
The photoelastic constants of polymorph F1 of Ca3Sc2Cr2S3F18, with the atoms free: the change of each entry of the inverse of ε∞ for each strain.

The same stresses and forces give the elastic constants in GPa, with the atoms free:

```
109.1   46.3   41.4   -2.8   -0.8   -2.2
 46.3   74.3   43.3    1.9    1.0    1.2
 41.4   43.3   93.0    4.9   -2.7   -2.5
 -2.8    1.9    4.9   24.8   -2.5    0.0
 -0.8    1.0   -2.7   -2.5   26.0   -1.5
 -2.2    1.2   -2.5    0.0   -1.5   22.7
```

Their inverse gives the strains for a pressure of 1 GPa as -0.3667, -0.7990, -0.5490, 0.1269, -0.0286, -0.0549%. Through p, ε∞ then changes by 0.02386, 0.02121 and 0.02277 along x, y and z, and over 2n that is 0.00709, 0.00692 and 0.00729 in the index for each GPa.

Sound bends light in proportion to n⁶p²/ρv³. The density ρ is 3070 kg/m³, and the speed v of a compression along each axis, taken as √(C/ρ) with that axis's own constant, is 5962, 4921 and 5505 m/s. With the light's polarisation as rows and the sound's direction as columns, the figures in 10⁻¹⁵ s³/kg are:

```
0.68  2.21  1.38
0.74  1.99  1.32
1.31  1.86  1.28
```

That leaves out the coupling to shear waves along an axis of low symmetry.

The error bars are numerical, and rounded up. They leave out the functional's own error, which is usually the larger, and all effects of temperature.

```
Our DFT code, r²SCAN+rVV10+U with spin, the stress and forces of a strained cell: 56 atoms (P1 at rest), 4×3×3 k-points, 500 eV, 45 s (median of 12 runs) on one NVIDIA GB200 GPU
Our DFT code, HSE06 with spin, ε∞ of a strained cell: 56 atoms (P1 at rest), 3×2×2 k-points, 500 eV, 3.6 min (median of 12 runs) on one NVIDIA GB200 GPU
Our DFT code, HSE06 with spin, ε∞ of a strained cell, from a finer mesh: 56 atoms (P1 at rest), 4×2×2 k-points, 500 eV, 4.9 min (median of 2 runs) on one NVIDIA GB200 GPU
```
